# Ion migration: Zr2Si3Se9O, polymorph S1

The nominal charges in Zr2Si3Se9O are Zr +4, Si +4, Se -2 and O -2.

Barriers to a vacancy's hops by the climbing-image nudged elastic band, in a learned interatomic potential that is given the cell's charge. It asks whether any ion moves easily enough to conduct. Only single vacancies are followed. Interstitials, the cost of making a vacancy, its trapping by dopants, grain boundaries and electronic conduction are left out, and the nuclei are classical. No run with vacancies was made. No barrier was checked in DFT.

## The cell

The hops below are between the numbered atoms of the cell as the potential relaxed it.

Relaxed again in the learned potential, the cell has 45 atoms, with a = 3.541, b = 15.059 and c = 21.627 Å, α = 91.3°, β = 90.0° and γ = 96.8°. Its volume is 25.441 Å³ per atom, 2.1% less than in r²SCAN+rVV10. This is the smallest cell with its shortest edges, and all directions below refer to it.

| Atom | Element | x | y | z |
| --- | --- | --- | --- | --- |
| 1 | O | 0.7072 | 0.4144 | 0.9749 |
| 2 | O | 0.9447 | 0.8894 | 0.2539 |
| 3 | O | 0.5372 | 0.0744 | 0.6141 |
| 4 | Si | 0.7614 | 0.5227 | 0.9715 |
| 5 | Si | 0.8914 | 0.7828 | 0.2393 |
| 6 | Si | 0.4560 | 0.9121 | 0.7826 |
| 7 | Si | 0.9953 | 0.9905 | 0.2284 |
| 8 | Si | 0.5107 | 0.0214 | 0.5476 |
| 9 | Si | 0.2306 | 0.4611 | 0.2287 |
| 10 | Si | 0.5851 | 0.1703 | 0.6507 |
| 11 | Si | 0.6590 | 0.3181 | 0.9391 |
| 12 | Si | 0.3153 | 0.6307 | 0.5268 |
| 13 | Se | 0.7871 | 0.5741 | 0.8736 |
| 14 | Se | 0.3578 | 0.7155 | 0.2858 |
| 15 | Se | 0.8797 | 0.7595 | 0.1351 |
| 16 | Se | 0.7619 | 0.5238 | 0.1782 |
| 17 | Se | 0.4105 | 0.8210 | 0.8643 |
| 18 | Se | 0.5211 | 0.0423 | 0.8391 |
| 19 | Se | 0.9047 | 0.8095 | 0.9948 |
| 20 | Se | 0.5067 | 0.0133 | 0.9950 |
| 21 | Se | 0.2906 | 0.5811 | 0.0254 |
| 22 | Se | 0.9996 | 0.9991 | 0.1242 |
| 23 | Se | 0.9627 | 0.9254 | 0.5398 |
| 24 | Se | 0.5564 | 0.1129 | 0.4661 |
| 25 | Se | 0.8217 | 0.6434 | 0.4599 |
| 26 | Se | 0.1549 | 0.3098 | 0.2249 |
| 27 | Se | 0.2383 | 0.4766 | 0.3333 |
| 28 | Se | 0.1077 | 0.2153 | 0.3632 |
| 29 | Se | 0.6874 | 0.3748 | 0.4501 |
| 30 | Se | 0.5340 | 0.0680 | 0.2689 |
| 31 | Se | 0.6423 | 0.2846 | 0.5835 |
| 32 | Se | 0.1160 | 0.2321 | 0.9682 |
| 33 | Se | 0.6689 | 0.3378 | 0.8355 |
| 34 | Se | 0.9477 | 0.8954 | 0.7156 |
| 35 | Se | 0.2543 | 0.5087 | 0.5867 |
| 36 | Se | 0.3656 | 0.7313 | 0.6072 |
| 37 | Se | 0.7220 | 0.4440 | 0.7120 |
| 38 | Se | 0.3199 | 0.6398 | 0.7502 |
| 39 | Se | 0.0912 | 0.1825 | 0.7168 |
| 40 | Zr | 0.4360 | 0.8720 | 0.0761 |
| 41 | Zr | 0.9747 | 0.9494 | 0.9147 |
| 42 | Zr | 0.1273 | 0.2546 | 0.4875 |
| 43 | Zr | 0.6656 | 0.3313 | 0.3245 |
| 44 | Zr | 0.2355 | 0.4711 | 0.8018 |
| 45 | Zr | 0.8055 | 0.6110 | 0.6612 |

For O, 3 distinct hops of 3.54 Å were tried. No band converged in three tries of up to 400 steps, so there is no barrier to give.

With no vacancies put in, no diffusion of O through the framework was resolved in 40 ps at up to 1750 K.

## Hops of an Se vacancy

Taking out one Se ion leaves a cell of charge +2, by the nominal charges, and that was given to the potential. The box was 3×1×1 cells, with 135 sites and a width of 10.5 Å. All energies are differences at one charge. In Cm the cell's 27 Se sites are of 27 kinds, with 224 distinct hops of up to 6.5 Å. The shortest, and any others needed to join the sites, were calculated, 60 in all. A longer hop, or a way through another element's sites, can be easier, so the barriers below are upper bounds in that respect.

For each hop both ends were relaxed, and a band of seven images between them was relaxed with its highest image climbing to the saddle, until no nudged force was over 0.03 eV/Å. Each band follows, with the moving ion's fractional coordinates. Energies are measured from the lowest point of all the bands, which is the vacancy's lowest form and can lie between two sites. A band can settle on a ridge or fail to converge, so those that failed, and those within 0.25 eV of the highest crossing, were tried twice more from other starts. The lowest is kept.

Hop 1 takes the ion from the site of atom 37 in cell [0 0 0] to that of atom 33. At the highest image its neighbours are Zr at 2.54, Zr at 2.54, Se at 3.66, Se at 3.66, Si at 3.72, Se at 3.77 Å.

| Path (Å) | x | y | z | Energy (eV) |
| --- | --- | --- | --- | --- |
| 0.00 | 0.717 | 0.435 | 0.717 | 0.341 |
| 1.02 | 0.718 | 0.436 | 0.718 | 0.905 |
| 2.04 | 0.717 | 0.433 | 0.721 | 1.105 |
| 3.06 | 0.701 | 0.401 | 0.745 | 1.272 |
| 4.07 | 0.689 | 0.377 | 0.769 | 1.612 |
| 4.57 | 0.687 | 0.372 | 0.780 | 1.292 |
| 5.08 | 0.682 | 0.363 | 0.799 | 1.073 |
| 5.60 | 0.678 | 0.354 | 0.817 | 0.399 |
| 6.14 | 0.675 | 0.349 | 0.825 | 0.351 |

Hop 2 takes the ion from the site of atom 19 in cell [0 0 −1] to that of atom 15. At the highest image its neighbours are Zr at 2.54, Zr at 2.54, Se at 3.48, Se at 3.48, Se at 3.76, Se at 3.83 Å.

| Path (Å) | x | y | z | Energy (eV) |
| --- | --- | --- | --- | --- |
| 0.00 | 0.900 | 0.801 | 0.002 | 0.288 |
| 0.81 | 0.901 | 0.802 | 0.003 | 0.797 |
| 1.63 | 0.901 | 0.802 | 0.005 | 1.043 |
| 2.46 | 0.897 | 0.796 | 0.014 | 1.206 |
| 3.29 | 0.891 | 0.783 | 0.030 | 1.565 |
| 4.10 | 0.884 | 0.769 | 0.062 | 1.666 |
| 4.80 | 0.884 | 0.769 | 0.077 | 1.308 |
| 5.51 | 0.883 | 0.767 | 0.103 | 1.065 |
| 6.22 | 0.881 | 0.764 | 0.124 | 0.425 |

Hop 3 takes the ion from the site of atom 31 in cell [0 0 0] to that of atom 29. At the highest image its neighbours are Zr at 2.53, Zr at 2.53, Se at 3.38, Se at 3.38, Se at 3.75, Se at 3.79 Å.

| Path (Å) | x | y | z | Energy (eV) |
| --- | --- | --- | --- | --- |
| 0.00 | 0.645 | 0.289 | 0.574 | 0.298 |
| 0.70 | 0.655 | 0.309 | 0.556 | 1.003 |
| 1.40 | 0.666 | 0.332 | 0.536 | 1.272 |
| 2.10 | 0.677 | 0.354 | 0.511 | 1.334 |
| 2.74 | 0.684 | 0.368 | 0.488 | 1.283 |
| 3.38 | 0.687 | 0.373 | 0.467 | 1.093 |
| 4.02 | 0.688 | 0.376 | 0.459 | 0.881 |
| 4.67 | 0.689 | 0.376 | 0.458 | 0.659 |
| 5.31 | 0.690 | 0.380 | 0.457 | 0.246 |

Hop 4 takes the ion from the site of atom 28 in cell [0 0 0] to that of atom 24. At the highest image its neighbours are Zr at 2.50, Zr at 2.91, Se at 2.98, Zr at 3.20, Se at 3.26, Se at 3.49 Å.

| Path (Å) | x | y | z | Energy (eV) |
| --- | --- | --- | --- | --- |
| 0.00 | 0.120 | 0.214 | 0.367 | 1.101 |
| 0.82 | 0.128 | 0.210 | 0.371 | 1.109 |
| 1.67 | 0.128 | 0.212 | 0.371 | 0.764 |
| 2.52 | 0.199 | 0.205 | 0.382 | 1.125 |
| 3.35 | 0.336 | 0.187 | 0.401 | 1.804 |
| 4.17 | 0.434 | 0.165 | 0.426 | 2.072 |
| 4.84 | 0.467 | 0.146 | 0.444 | 1.597 |
| 5.51 | 0.510 | 0.127 | 0.459 | 0.317 |
| 6.17 | 0.545 | 0.117 | 0.465 | 0.145 |

Hop 5 takes the ion from the site of atom 22 in cell [0 −1 1] to that of atom 20. At the highest image its neighbours are Zr at 2.51, Zr at 2.90, Se at 3.00, Zr at 3.22, Se at 3.28, Se at 3.48 Å.

| Path (Å) | x | y | z | Energy (eV) |
| --- | --- | --- | --- | --- |
| 0.00 | 0.983 | -0.005 | 1.122 | 0.346 |
| 0.72 | 0.949 | -0.005 | 1.112 | 0.477 |
| 1.43 | 0.894 | -0.005 | 1.089 | 1.805 |
| 2.14 | 0.847 | -0.004 | 1.064 | 2.327 |
| 2.79 | 0.775 | -0.001 | 1.040 | 2.117 |
| 3.44 | 0.664 | 0.004 | 1.021 | 1.702 |
| 4.10 | 0.551 | 0.004 | 1.004 | 1.119 |
| 4.78 | 0.510 | 0.011 | 0.998 | 1.020 |
| 5.46 | 0.515 | 0.010 | 0.998 | 1.240 |

Hop 6 takes the ion from the site of atom 28 in cell [0 0 0] to that of atom 26. At the highest image its neighbours are Zr at 2.59, Zr at 2.59, Zr at 2.91, Se at 3.38, Se at 3.38, Se at 3.41 Å. The tries that converged had saddles at 0.985, 0.985 and 0.985 eV.

| Path (Å) | x | y | z | Energy (eV) |
| --- | --- | --- | --- | --- |
| 0.00 | 0.110 | 0.220 | 0.354 | 0.985 |
| 0.79 | 0.110 | 0.220 | 0.354 | 0.506 |
| 1.59 | 0.111 | 0.222 | 0.354 | 0.188 |
| 2.40 | 0.112 | 0.226 | 0.331 | 0.269 |
| 3.22 | 0.117 | 0.240 | 0.298 | 0.366 |
| 4.06 | 0.130 | 0.261 | 0.270 | 0.390 |
| 4.91 | 0.147 | 0.291 | 0.251 | 0.660 |
| 5.77 | 0.156 | 0.309 | 0.244 | 0.413 |
| 6.64 | 0.151 | 0.299 | 0.238 | 0.144 |

Hop 7 takes the ion from the site of atom 19 in cell [0 0 0] to that of atom 17. At the highest image its neighbours are Zr at 2.49, Zr at 2.95, Se at 3.01, Se at 3.30, Zr at 3.39, Se at 3.52 Å.

| Path (Å) | x | y | z | Energy (eV) |
| --- | --- | --- | --- | --- |
| 0.00 | 0.899 | 0.801 | 0.995 | 0.017 |
| 1.00 | 0.899 | 0.804 | 0.995 | 0.504 |
| 2.00 | 0.901 | 0.804 | 0.995 | 0.632 |
| 2.99 | 0.859 | 0.812 | 0.986 | 0.679 |
| 3.97 | 0.686 | 0.811 | 0.960 | 1.603 |
| 4.96 | 0.560 | 0.815 | 0.923 | 2.221 |
| 5.57 | 0.519 | 0.818 | 0.903 | 1.901 |
| 6.20 | 0.478 | 0.823 | 0.882 | 0.791 |
| 6.84 | 0.426 | 0.823 | 0.865 | 0.423 |

Hop 8 takes the ion from the site of atom 36 in cell [0 0 0] to that of atom 35. At the highest image its neighbours are Si at 2.26, Zr at 2.64, Zr at 2.64, Se at 3.45, Se at 3.66, Se at 3.66 Å. The tries that converged had saddles at 1.193, 1.193 and 1.194 eV.

| Path (Å) | x | y | z | Energy (eV) |
| --- | --- | --- | --- | --- |
| 0.00 | 0.345 | 0.690 | 0.600 | 0.888 |
| 0.52 | 0.343 | 0.682 | 0.598 | 0.887 |
| 1.01 | 0.341 | 0.679 | 0.598 | 0.689 |
| 1.50 | 0.343 | 0.689 | 0.602 | 0.590 |
| 1.99 | 0.342 | 0.683 | 0.599 | 0.606 |
| 2.47 | 0.330 | 0.658 | 0.595 | 0.866 |
| 2.95 | 0.322 | 0.643 | 0.592 | 1.193 |
| 3.87 | 0.295 | 0.587 | 0.584 | 1.094 |
| 4.78 | 0.274 | 0.548 | 0.583 | 1.039 |

Hop 9 takes the ion from the site of atom 18 in cell [0 1 0] to that of atom 17. At the highest image its neighbours are Si at 2.28, Zr at 2.73, Zr at 2.73, Se at 3.63, Se at 3.63, Se at 3.66 Å. The tries that converged had saddles at 1.096, 1.103 and 1.057 eV.

| Path (Å) | x | y | z | Energy (eV) |
| --- | --- | --- | --- | --- |
| 0.00 | 0.459 | 0.919 | 0.840 | 0.018 |
| 0.67 | 0.448 | 0.896 | 0.845 | 0.000 |
| 1.35 | 0.432 | 0.862 | 0.856 | 0.000 |
| 2.02 | 0.433 | 0.860 | 0.859 | 0.008 |
| 2.69 | 0.435 | 0.861 | 0.860 | 0.057 |
| 3.36 | 0.435 | 0.861 | 0.861 | 0.573 |
| 4.02 | 0.437 | 0.865 | 0.857 | 0.753 |
| 4.65 | 0.438 | 0.865 | 0.855 | 1.057 |
| 6.46 | 0.425 | 0.852 | 0.854 | 1.054 |

Hop 10 takes the ion from the site of atom 38 in cell [0 0 0] to that of atom 13. At the highest image its neighbours are Zr at 2.52, Zr at 2.88, Se at 3.00, Zr at 3.21, Se at 3.31, Se at 3.45 Å.

| Path (Å) | x | y | z | Energy (eV) |
| --- | --- | --- | --- | --- |
| 0.00 | 0.326 | 0.637 | 0.752 | 1.377 |
| 0.63 | 0.379 | 0.629 | 0.760 | 1.532 |
| 1.26 | 0.488 | 0.622 | 0.776 | 2.139 |
| 1.88 | 0.592 | 0.611 | 0.792 | 2.557 |
| 2.50 | 0.656 | 0.599 | 0.815 | 2.798 |
| 3.00 | 0.690 | 0.591 | 0.833 | 2.228 |
| 3.51 | 0.720 | 0.582 | 0.851 | 1.136 |
| 4.03 | 0.754 | 0.574 | 0.865 | 0.419 |
| 4.53 | 0.773 | 0.571 | 0.872 | 0.362 |

Hop 11 takes the ion from the site of atom 27 in cell [0 0 0] to that of atom 26. At the highest image its neighbours are Si at 2.29, Zr at 2.73, Zr at 2.73, Se at 3.63, Se at 3.63, Se at 3.68 Å. The tries that converged had saddles at 1.027, 1.066 and 1.077 eV.

| Path (Å) | x | y | z | Energy (eV) |
| --- | --- | --- | --- | --- |
| 0.00 | 0.234 | 0.468 | 0.320 | 0.986 |
| 2.02 | 0.231 | 0.447 | 0.302 | 1.027 |
| 2.91 | 0.232 | 0.450 | 0.308 | 0.547 |
| 3.81 | 0.233 | 0.457 | 0.314 | 0.213 |
| 4.71 | 0.223 | 0.447 | 0.304 | 0.232 |
| 5.60 | 0.205 | 0.408 | 0.275 | 0.413 |
| 6.47 | 0.189 | 0.376 | 0.260 | 0.700 |
| 7.35 | 0.173 | 0.345 | 0.249 | 0.688 |
| 8.22 | 0.172 | 0.342 | 0.244 | 1.022 |

Hop 12 takes the ion from the site of atom 37 in cell [0 0 0] to that of atom 35. At the highest image its neighbours are Zr at 2.50, Zr at 2.91, Se at 3.00, Se at 3.32, Zr at 3.38, Se at 3.48 Å.

| Path (Å) | x | y | z | Energy (eV) |
| --- | --- | --- | --- | --- |
| 0.00 | 0.717 | 0.445 | 0.710 | 0.887 |
| 0.82 | 0.702 | 0.451 | 0.707 | 0.913 |
| 1.65 | 0.717 | 0.445 | 0.709 | 0.602 |
| 2.49 | 0.626 | 0.456 | 0.698 | 0.934 |
| 3.35 | 0.475 | 0.467 | 0.676 | 1.744 |
| 4.22 | 0.385 | 0.482 | 0.645 | 2.224 |
| 4.89 | 0.347 | 0.494 | 0.623 | 1.830 |
| 5.56 | 0.309 | 0.507 | 0.602 | 0.622 |
| 6.24 | 0.269 | 0.511 | 0.588 | 0.354 |

Hop 13 takes the ion from the site of atom 20 in cell [0 0 0] to that of atom 18. At the highest image its neighbours are Zr at 2.54, Zr at 2.54, Se at 3.48, Se at 3.49, Se at 3.77, Se at 3.86 Å.

| Path (Å) | x | y | z | Energy (eV) |
| --- | --- | --- | --- | --- |
| 0.00 | 0.508 | 0.018 | 0.989 | 1.054 |
| 1.04 | 0.517 | 0.035 | 0.968 | 1.202 |
| 2.08 | 0.527 | 0.056 | 0.927 | 1.324 |
| 3.13 | 0.527 | 0.055 | 0.928 | 0.627 |
| 4.18 | 0.526 | 0.053 | 0.913 | 0.155 |
| 5.23 | 0.527 | 0.053 | 0.898 | 0.199 |
| 6.28 | 0.523 | 0.046 | 0.879 | 0.935 |
| 7.32 | 0.519 | 0.037 | 0.854 | 0.348 |
| 8.36 | 0.519 | 0.043 | 0.851 | 0.346 |

Hop 16 takes the ion from the site of atom 29 in cell [0 0 0] to that of atom 27. At the highest image its neighbours are Zr at 2.50, Zr at 2.94, Se at 3.04, Se at 3.35, Zr at 3.41, Se at 3.48 Å.

| Path (Å) | x | y | z | Energy (eV) |
| --- | --- | --- | --- | --- |
| 0.00 | 0.686 | 0.377 | 0.450 | 1.023 |
| 0.78 | 0.670 | 0.379 | 0.447 | 1.033 |
| 1.58 | 0.676 | 0.381 | 0.450 | 0.693 |
| 2.40 | 0.596 | 0.388 | 0.438 | 1.062 |
| 3.22 | 0.459 | 0.406 | 0.418 | 1.852 |
| 4.04 | 0.375 | 0.430 | 0.392 | 2.274 |
| 4.77 | 0.334 | 0.448 | 0.369 | 1.910 |
| 5.49 | 0.295 | 0.461 | 0.347 | 0.748 |
| 6.21 | 0.251 | 0.474 | 0.331 | 0.301 |

Hop 17 takes the ion from the site of atom 29 in cell [−1 0 0] to that of atom 28. At the highest image its neighbours are Zr at 2.52, Zr at 2.52, Zr at 2.97, Se at 3.10, Se at 3.21, Se at 3.28 Å. The tries that converged had saddles at 0.986, 0.974 and 0.977 eV.

| Path (Å) | x | y | z | Energy (eV) |
| --- | --- | --- | --- | --- |
| 0.00 | -0.290 | 0.365 | 0.447 | 0.146 |
| 0.60 | -0.268 | 0.355 | 0.441 | 0.199 |
| 1.18 | -0.229 | 0.339 | 0.431 | 0.398 |
| 1.74 | -0.163 | 0.320 | 0.419 | 0.738 |
| 2.31 | -0.076 | 0.301 | 0.405 | 0.974 |
| 2.86 | -0.012 | 0.277 | 0.392 | 0.807 |
| 3.42 | 0.034 | 0.253 | 0.380 | 0.524 |
| 3.97 | 0.066 | 0.235 | 0.371 | 0.341 |
| 4.52 | 0.086 | 0.226 | 0.366 | 0.303 |

Hop 18 takes the ion from the site of atom 38 in cell [0 0 0] to that of atom 37. At the highest image its neighbours are Zr at 2.50, Zr at 2.53, Zr at 3.13, Zr at 3.14, Se at 3.16, Se at 3.18 Å. The tries that converged had saddles at 1.102, 1.091 and 1.094 eV.

| Path (Å) | x | y | z | Energy (eV) |
| --- | --- | --- | --- | --- |
| 0.00 | 0.342 | 0.630 | 0.746 | 0.359 |
| 0.53 | 0.364 | 0.617 | 0.744 | 0.404 |
| 1.06 | 0.396 | 0.597 | 0.741 | 0.589 |
| 1.61 | 0.448 | 0.571 | 0.736 | 0.894 |
| 2.15 | 0.523 | 0.544 | 0.733 | 1.091 |
| 2.69 | 0.594 | 0.516 | 0.729 | 0.885 |
| 3.24 | 0.645 | 0.491 | 0.724 | 0.602 |
| 3.80 | 0.679 | 0.469 | 0.719 | 0.419 |
| 4.37 | 0.699 | 0.454 | 0.716 | 0.363 |

Hop 19 takes the ion from the site of atom 20 in cell [1 1 0] to that of atom 19. At the highest image its neighbours are Zr at 2.50, Zr at 2.52, Zr at 3.08, Zr at 3.16, Se at 3.17, Se at 3.18 Å. The tries that converged had saddles at 1.188, 1.193 and 1.188 eV.

| Path (Å) | x | y | z | Energy (eV) |
| --- | --- | --- | --- | --- |
| 0.00 | 1.474 | 1.001 | 0.993 | 0.426 |
| 0.53 | 1.436 | 0.987 | 0.994 | 0.485 |
| 1.05 | 1.385 | 0.966 | 0.994 | 0.680 |
| 1.57 | 1.310 | 0.941 | 0.995 | 0.981 |
| 2.10 | 1.213 | 0.914 | 0.996 | 1.188 |
| 2.68 | 1.107 | 0.885 | 0.998 | 0.955 |
| 3.25 | 1.026 | 0.857 | 0.998 | 0.619 |
| 3.82 | 0.970 | 0.834 | 0.997 | 0.408 |
| 4.38 | 0.933 | 0.818 | 0.997 | 0.343 |

Hop 21 takes the ion from the site of atom 18 in cell [−1 0 0] to that of atom 18. At the highest image its neighbours are Si at 2.28, Zr at 2.67, Si at 3.19, Se at 3.48, Se at 3.53, Se at 3.55 Å.

| Path (Å) | x | y | z | Energy (eV) |
| --- | --- | --- | --- | --- |
| 0.00 | -0.439 | 0.037 | 0.841 | 1.054 |
| 1.15 | -0.445 | 0.036 | 0.840 | 0.610 |
| 2.32 | -0.354 | 0.032 | 0.838 | 0.397 |
| 3.49 | -0.239 | 0.034 | 0.830 | 1.304 |
| 4.66 | -0.023 | 0.020 | 0.815 | 1.050 |
| 5.83 | 0.158 | 0.030 | 0.822 | 1.433 |
| 6.90 | 0.375 | 0.034 | 0.837 | 0.878 |
| 7.98 | 0.494 | 0.036 | 0.840 | 0.666 |
| 9.06 | 0.476 | 0.036 | 0.841 | 1.054 |

Hop 22 takes the ion from the site of atom 27 in cell [−1 0 0] to that of atom 27. At the highest image its neighbours are Si at 2.27, Zr at 2.72, Si at 3.17, Se at 3.50, Se at 3.55, Se at 3.59 Å.

| Path (Å) | x | y | z | Energy (eV) |
| --- | --- | --- | --- | --- |
| 0.00 | -0.730 | 0.477 | 0.333 | 1.022 |
| 0.83 | -0.721 | 0.479 | 0.333 | 0.689 |
| 1.66 | -0.566 | 0.490 | 0.327 | 0.969 |
| 2.48 | -0.390 | 0.502 | 0.315 | 1.312 |
| 3.33 | -0.241 | 0.507 | 0.301 | 0.883 |
| 4.17 | -0.098 | 0.501 | 0.315 | 1.307 |
| 5.01 | 0.070 | 0.488 | 0.327 | 0.937 |
| 5.84 | 0.201 | 0.479 | 0.333 | 0.689 |
| 6.68 | 0.207 | 0.477 | 0.333 | 1.022 |

Hop 23 takes the ion from the site of atom 33 in cell [−1 0 0] to that of atom 33. At the highest image its neighbours are Si at 2.23, Zr at 2.72, O at 3.24, Se at 3.57, Se at 3.64, Se at 3.66 Å.

| Path (Å) | x | y | z | Energy (eV) |
| --- | --- | --- | --- | --- |
| 0.00 | -0.316 | 0.344 | 0.831 | 0.340 |
| 1.20 | -0.283 | 0.343 | 0.835 | 0.966 |
| 2.40 | -0.210 | 0.342 | 0.840 | 1.241 |
| 3.60 | 0.033 | 0.330 | 0.857 | 1.261 |
| 4.80 | 0.206 | 0.322 | 0.867 | 0.740 |
| 6.00 | 0.377 | 0.327 | 0.848 | 1.520 |
| 7.04 | 0.580 | 0.341 | 0.838 | 1.156 |
| 8.09 | 0.628 | 0.343 | 0.835 | 0.917 |
| 9.13 | 0.660 | 0.343 | 0.831 | 0.338 |

Hop 24 takes the ion from the site of atom 34 in cell [−1 0 0] to that of atom 34. At the highest image its neighbours are Si at 2.07, Se at 3.27, O at 3.27, Si at 3.74, Se at 3.82, Se at 3.83 Å.

| Path (Å) | x | y | z | Energy (eV) |
| --- | --- | --- | --- | --- |
| 0.00 | -0.023 | 0.894 | 0.716 | 1.482 |
| 0.78 | -0.039 | 0.898 | 0.714 | 1.591 |
| 1.56 | 0.080 | 0.900 | 0.706 | 2.259 |
| 2.34 | 0.249 | 0.899 | 0.697 | 2.427 |
| 3.11 | 0.453 | 0.900 | 0.695 | 2.496 |
| 3.87 | 0.656 | 0.899 | 0.698 | 2.423 |
| 4.65 | 0.823 | 0.900 | 0.706 | 2.243 |
| 5.43 | 0.938 | 0.898 | 0.715 | 1.591 |
| 6.20 | 0.914 | 0.894 | 0.717 | 1.480 |

Hop 25 takes the ion from the site of atom 35 in cell [−1 0 0] to that of atom 35. At the highest image its neighbours are Si at 2.27, Zr at 2.73, Si at 3.15, Se at 3.42, Se at 3.42, Se at 3.46 Å.

| Path (Å) | x | y | z | Energy (eV) |
| --- | --- | --- | --- | --- |
| 0.00 | -0.714 | 0.511 | 0.586 | 0.886 |
| 0.91 | -0.699 | 0.513 | 0.585 | 0.603 |
| 1.81 | -0.547 | 0.516 | 0.574 | 1.001 |
| 2.71 | -0.371 | 0.526 | 0.559 | 1.020 |
| 3.61 | -0.228 | 0.531 | 0.552 | 0.784 |
| 4.52 | -0.057 | 0.520 | 0.564 | 1.239 |
| 5.33 | 0.107 | 0.514 | 0.578 | 0.835 |
| 6.16 | 0.221 | 0.510 | 0.586 | 0.590 |
| 6.98 | 0.224 | 0.511 | 0.586 | 0.887 |

Hop 26 takes the ion from the site of atom 36 in cell [−1 0 0] to that of atom 36. At the highest image its neighbours are Si at 2.27, Zr at 2.67, Si at 3.18, Se at 3.33, Se at 3.52, Se at 3.55 Å.

| Path (Å) | x | y | z | Energy (eV) |
| --- | --- | --- | --- | --- |
| 0.00 | -0.594 | 0.726 | 0.608 | 1.039 |
| 0.87 | -0.593 | 0.726 | 0.608 | 0.674 |
| 1.74 | -0.471 | 0.726 | 0.602 | 0.975 |
| 2.62 | -0.289 | 0.727 | 0.589 | 1.365 |
| 3.52 | -0.133 | 0.720 | 0.581 | 0.941 |
| 4.44 | -0.008 | 0.721 | 0.583 | 1.163 |
| 5.36 | 0.176 | 0.725 | 0.597 | 1.140 |
| 6.30 | 0.313 | 0.724 | 0.608 | 0.685 |
| 7.26 | 0.320 | 0.726 | 0.608 | 1.038 |

Hop 27 takes the ion from the site of atom 14 in cell [−1 0 0] to that of atom 14. At the highest image its neighbours are Si at 2.17, Si at 3.07, O at 3.29, Se at 3.37, Se at 3.66, Se at 3.76 Å.

| Path (Å) | x | y | z | Energy (eV) |
| --- | --- | --- | --- | --- |
| 0.00 | -0.596 | 0.717 | 0.284 | 1.734 |
| 0.70 | -0.617 | 0.714 | 0.285 | 1.927 |
| 1.40 | -0.627 | 0.713 | 0.288 | 2.286 |
| 2.10 | -0.588 | 0.706 | 0.295 | 2.821 |
| 2.82 | -0.483 | 0.691 | 0.305 | 3.065 |
| 3.77 | -0.259 | 0.674 | 0.296 | 2.848 |
| 4.72 | -0.060 | 0.691 | 0.300 | 2.866 |
| 5.67 | 0.137 | 0.708 | 0.291 | 2.464 |
| 6.61 | 0.310 | 0.717 | 0.284 | 1.735 |

Hop 28 takes the ion from the site of atom 15 in cell [−1 0 0] to that of atom 15. At the highest image its neighbours are Si at 2.23, Zr at 2.70, O at 3.22, Se at 3.60, Se at 3.64, Se at 3.69 Å.

| Path (Å) | x | y | z | Energy (eV) |
| --- | --- | --- | --- | --- |
| 0.00 | -0.107 | 0.761 | 0.133 | 0.287 |
| 1.23 | -0.068 | 0.763 | 0.135 | 0.935 |
| 2.46 | 0.008 | 0.764 | 0.140 | 1.254 |
| 3.71 | 0.262 | 0.759 | 0.160 | 1.284 |
| 4.96 | 0.396 | 0.756 | 0.171 | 0.824 |
| 6.22 | 0.566 | 0.754 | 0.151 | 1.516 |
| 7.40 | 0.793 | 0.763 | 0.137 | 1.162 |
| 8.57 | 0.834 | 0.763 | 0.134 | 0.921 |
| 9.73 | 0.868 | 0.762 | 0.133 | 0.289 |

Hop 29 takes the ion from the site of atom 16 in cell [−1 0 0] to that of atom 16. At the highest image its neighbours are Si at 2.08, Se at 3.32, Se at 3.71, Se at 3.71, Se at 3.83, Se at 3.84 Å.

| Path (Å) | x | y | z | Energy (eV) |
| --- | --- | --- | --- | --- |
| 0.00 | -0.202 | 0.525 | 0.179 | 1.390 |
| 0.62 | -0.157 | 0.527 | 0.179 | 1.538 |
| 1.23 | -0.044 | 0.535 | 0.171 | 2.237 |
| 1.84 | 0.109 | 0.542 | 0.165 | 2.693 |
| 2.45 | 0.271 | 0.545 | 0.163 | 2.791 |
| 3.21 | 0.469 | 0.540 | 0.166 | 2.625 |
| 3.98 | 0.650 | 0.530 | 0.176 | 1.790 |
| 4.76 | 0.762 | 0.530 | 0.179 | 1.536 |
| 5.55 | 0.728 | 0.524 | 0.179 | 1.393 |

Hop 30 takes the ion from the site of atom 17 in cell [−1 0 0] to that of atom 17. At the highest image its neighbours are Si at 2.33, Si at 2.49, Zr at 2.82, Se at 3.34, Se at 3.43, Se at 3.43 Å. The tries that converged had saddles at 1.192, 1.192 and 1.193 eV.

| Path (Å) | x | y | z | Energy (eV) |
| --- | --- | --- | --- | --- |
| 0.00 | -0.588 | 0.810 | 0.865 | 0.013 |
| 0.97 | -0.425 | 0.803 | 0.855 | 0.475 |
| 1.94 | -0.249 | 0.799 | 0.840 | 1.115 |
| 2.88 | -0.166 | 0.803 | 0.834 | 1.019 |
| 3.82 | -0.043 | 0.808 | 0.832 | 0.898 |
| 4.75 | 0.020 | 0.800 | 0.839 | 1.192 |
| 5.51 | 0.132 | 0.800 | 0.848 | 0.925 |
| 6.27 | 0.284 | 0.805 | 0.859 | 0.254 |
| 7.04 | 0.397 | 0.811 | 0.865 | 0.019 |

Hop 31 takes the ion from the site of atom 19 in cell [−1 0 0] to that of atom 19. At the highest image its neighbours are Zr at 2.47, Se at 2.94, Zr at 3.26, Zr at 3.26, Se at 3.33, Se at 3.52 Å.

| Path (Å) | x | y | z | Energy (eV) |
| --- | --- | --- | --- | --- |
| 0.00 | -0.062 | 0.812 | 0.997 | 0.423 |
| 0.54 | 0.007 | 0.810 | 0.996 | 0.545 |
| 1.08 | 0.126 | 0.803 | 0.991 | 1.145 |
| 1.62 | 0.260 | 0.799 | 0.988 | 1.649 |
| 2.16 | 0.400 | 0.799 | 0.987 | 1.775 |
| 2.70 | 0.540 | 0.799 | 0.988 | 1.646 |
| 3.24 | 0.678 | 0.803 | 0.992 | 1.140 |
| 3.78 | 0.803 | 0.810 | 0.996 | 0.545 |
| 4.32 | 0.873 | 0.812 | 0.997 | 0.422 |

Hop 32 takes the ion from the site of atom 20 in cell [−1 0 0] to that of atom 20. At the highest image its neighbours are Zr at 2.43, Se at 2.95, Se at 3.34, Se at 3.41, Zr at 3.44, Zr at 3.44 Å.

| Path (Å) | x | y | z | Energy (eV) |
| --- | --- | --- | --- | --- |
| 0.00 | -0.465 | 0.011 | 0.993 | 0.344 |
| 0.56 | -0.404 | 0.011 | 0.993 | 0.440 |
| 1.12 | -0.272 | 0.018 | 0.997 | 1.051 |
| 1.67 | -0.129 | 0.023 | 0.999 | 1.646 |
| 2.21 | 0.014 | 0.025 | 0.999 | 1.836 |
| 2.75 | 0.156 | 0.023 | 0.999 | 1.636 |
| 3.29 | 0.291 | 0.018 | 0.997 | 1.036 |
| 3.84 | 0.416 | 0.010 | 0.993 | 0.437 |
| 4.40 | 0.475 | 0.010 | 0.993 | 0.345 |

Hop 33 takes the ion from the site of atom 21 in cell [−1 0 0] to that of atom 21. At the highest image its neighbours are Si at 2.18, Se at 3.20, Si at 3.25, Se at 3.30, O at 3.33, Se at 3.60 Å.

| Path (Å) | x | y | z | Energy (eV) |
| --- | --- | --- | --- | --- |
| 0.00 | -0.665 | 0.580 | 0.024 | 1.709 |
| 0.82 | -0.697 | 0.584 | 0.024 | 2.059 |
| 1.65 | -0.706 | 0.584 | 0.027 | 2.023 |
| 2.50 | -0.642 | 0.597 | 0.029 | 2.595 |
| 3.36 | -0.491 | 0.618 | 0.038 | 2.913 |
| 4.30 | -0.245 | 0.611 | 0.040 | 2.748 |
| 5.24 | -0.042 | 0.601 | 0.033 | 2.709 |
| 6.17 | 0.123 | 0.585 | 0.025 | 2.323 |
| 7.11 | 0.245 | 0.580 | 0.024 | 1.709 |

Hop 35 takes the ion from the site of atom 23 in cell [−1 0 0] to that of atom 23. At the highest image its neighbours are Si at 2.19, Se at 3.06, Si at 3.35, O at 3.36, Se at 3.76, Se at 3.87 Å.

| Path (Å) | x | y | z | Energy (eV) |
| --- | --- | --- | --- | --- |
| 0.00 | 0.009 | 0.927 | 0.541 | 1.672 |
| 0.96 | 0.136 | 0.919 | 0.537 | 2.382 |
| 1.91 | 0.283 | 0.902 | 0.530 | 2.404 |
| 2.83 | 0.455 | 0.889 | 0.520 | 2.464 |
| 3.73 | 0.691 | 0.881 | 0.528 | 2.746 |
| 4.59 | 0.853 | 0.904 | 0.536 | 2.490 |
| 5.45 | 0.955 | 0.920 | 0.542 | 1.823 |
| 6.31 | 0.961 | 0.924 | 0.542 | 1.951 |
| 7.16 | 0.918 | 0.927 | 0.541 | 1.671 |

Hop 36 takes the ion from the site of atom 24 in cell [−1 0 0] to that of atom 24. At the highest image its neighbours are Si at 2.26, Zr at 2.74, Se at 3.12, Si at 3.26, O at 3.27, Se at 3.46 Å.

| Path (Å) | x | y | z | Energy (eV) |
| --- | --- | --- | --- | --- |
| 0.00 | -0.416 | 0.116 | 0.468 | 1.103 |
| 0.82 | -0.404 | 0.116 | 0.468 | 0.758 |
| 1.64 | -0.289 | 0.109 | 0.469 | 0.983 |
| 2.45 | -0.127 | 0.094 | 0.475 | 1.353 |
| 3.35 | 0.027 | 0.084 | 0.485 | 0.795 |
| 4.27 | 0.157 | 0.089 | 0.482 | 1.092 |
| 5.16 | 0.341 | 0.105 | 0.472 | 1.149 |
| 6.06 | 0.499 | 0.116 | 0.468 | 0.773 |
| 6.95 | 0.532 | 0.116 | 0.468 | 1.101 |

Hop 37 takes the ion from the site of atom 25 in cell [−1 0 0] to that of atom 25. At the highest image its neighbours are Si at 2.08, Se at 3.57, Se at 3.71, Se at 3.89, Se at 3.95, Si at 4.34 Å.

| Path (Å) | x | y | z | Energy (eV) |
| --- | --- | --- | --- | --- |
| 0.00 | -0.145 | 0.642 | 0.461 | 1.470 |
| 1.94 | -0.147 | 0.647 | 0.466 | 1.528 |
| 3.89 | -0.167 | 0.640 | 0.462 | 1.493 |
| 5.86 | -0.164 | 0.642 | 0.459 | 1.607 |
| 7.81 | 0.331 | 0.664 | 0.442 | 2.700 |
| 8.48 | 0.505 | 0.660 | 0.445 | 2.609 |
| 9.14 | 0.662 | 0.655 | 0.454 | 2.121 |
| 9.80 | 0.762 | 0.649 | 0.462 | 1.519 |
| 10.47 | 0.789 | 0.643 | 0.461 | 1.470 |

Hop 38 takes the ion from the site of atom 26 in cell [−1 0 0] to that of atom 26. At the highest image its neighbours are Si at 2.27, Zr at 2.68, Si at 3.24, Se at 3.51, Se at 3.61, Se at 3.86 Å.

| Path (Å) | x | y | z | Energy (eV) |
| --- | --- | --- | --- | --- |
| 0.00 | -0.802 | 0.312 | 0.231 | 0.985 |
| 1.02 | -0.824 | 0.314 | 0.231 | 0.433 |
| 2.05 | -0.656 | 0.310 | 0.222 | 0.665 |
| 3.08 | -0.488 | 0.315 | 0.212 | 1.092 |
| 4.12 | -0.357 | 0.331 | 0.211 | 0.672 |
| 5.17 | -0.223 | 0.321 | 0.212 | 1.123 |
| 6.27 | -0.059 | 0.312 | 0.221 | 0.714 |
| 7.38 | 0.142 | 0.314 | 0.231 | 0.397 |
| 8.49 | 0.114 | 0.312 | 0.231 | 0.985 |

Hop 39 takes the ion from the site of atom 28 in cell [−1 0 0] to that of atom 28. At the highest image its neighbours are Zr at 2.45, Se at 2.83, Zr at 3.11, Zr at 3.11, Se at 3.15, Se at 3.28 Å.

| Path (Å) | x | y | z | Energy (eV) |
| --- | --- | --- | --- | --- |
| 0.00 | -0.868 | 0.219 | 0.363 | 0.146 |
| 0.59 | -0.815 | 0.221 | 0.365 | 0.233 |
| 1.18 | -0.702 | 0.216 | 0.366 | 0.828 |
| 1.80 | -0.554 | 0.211 | 0.369 | 1.639 |
| 2.42 | -0.394 | 0.211 | 0.372 | 1.860 |
| 3.03 | -0.235 | 0.211 | 0.369 | 1.643 |
| 3.64 | -0.084 | 0.216 | 0.366 | 0.846 |
| 4.23 | 0.035 | 0.221 | 0.365 | 0.240 |
| 4.81 | 0.088 | 0.219 | 0.363 | 0.146 |

Hop 40 takes the ion from the site of atom 29 in cell [−1 0 0] to that of atom 29. At the highest image its neighbours are Zr at 2.48, Se at 3.07, Se at 3.28, Zr at 3.37, Zr at 3.38, Se at 3.46 Å.

| Path (Å) | x | y | z | Energy (eV) |
| --- | --- | --- | --- | --- |
| 0.00 | -0.280 | 0.370 | 0.451 | 0.298 |
| 0.52 | -0.198 | 0.374 | 0.450 | 0.453 |
| 1.05 | -0.069 | 0.384 | 0.450 | 1.050 |
| 1.56 | 0.065 | 0.390 | 0.450 | 1.485 |
| 2.07 | 0.198 | 0.391 | 0.449 | 1.601 |
| 2.60 | 0.335 | 0.389 | 0.450 | 1.466 |
| 3.13 | 0.465 | 0.383 | 0.450 | 0.993 |
| 3.66 | 0.585 | 0.373 | 0.450 | 0.406 |
| 4.19 | 0.651 | 0.371 | 0.451 | 0.309 |

Hop 41 takes the ion from the site of atom 30 in cell [−1 0 0] to that of atom 30. At the highest image its neighbours are Si at 2.08, Se at 2.91, O at 3.20, Se at 3.60, Se at 3.73, Si at 3.87 Å.

| Path (Å) | x | y | z | Energy (eV) |
| --- | --- | --- | --- | --- |
| 0.00 | -0.419 | 0.069 | 0.268 | 1.586 |
| 0.84 | -0.432 | 0.070 | 0.269 | 1.996 |
| 1.68 | -0.393 | 0.071 | 0.274 | 1.963 |
| 2.51 | -0.185 | 0.083 | 0.280 | 3.178 |
| 3.33 | 0.031 | 0.087 | 0.280 | 3.742 |
| 4.20 | 0.159 | 0.091 | 0.275 | 2.849 |
| 5.09 | 0.218 | 0.101 | 0.277 | 2.234 |
| 5.98 | 0.347 | 0.083 | 0.269 | 2.338 |
| 6.86 | 0.485 | 0.069 | 0.268 | 1.589 |

Hop 42 takes the ion from the site of atom 31 in cell [−1 0 0] to that of atom 31. At the highest image its neighbours are Si at 2.25, Zr at 2.66, O at 3.26, Si at 3.41, Se at 3.50, Se at 3.58 Å.

| Path (Å) | x | y | z | Energy (eV) |
| --- | --- | --- | --- | --- |
| 0.00 | -0.346 | 0.288 | 0.581 | 0.247 |
| 1.00 | -0.306 | 0.287 | 0.582 | 0.809 |
| 2.00 | -0.216 | 0.283 | 0.588 | 1.250 |
| 2.98 | -0.013 | 0.276 | 0.602 | 1.681 |
| 3.96 | 0.139 | 0.261 | 0.609 | 1.106 |
| 4.93 | 0.305 | 0.278 | 0.601 | 1.675 |
| 5.91 | 0.512 | 0.284 | 0.587 | 1.212 |
| 6.90 | 0.595 | 0.287 | 0.582 | 0.805 |
| 7.89 | 0.633 | 0.287 | 0.581 | 0.252 |

Hop 43 takes the ion from the site of atom 32 in cell [−1 0 0] to that of atom 32. At the highest image its neighbours are Si at 2.22, Se at 2.99, O at 3.20, Si at 3.65, Se at 4.03, Se at 4.12 Å.

| Path (Å) | x | y | z | Energy (eV) |
| --- | --- | --- | --- | --- |
| 0.00 | -0.836 | 0.233 | 0.967 | 1.773 |
| 0.73 | -0.856 | 0.232 | 0.968 | 1.989 |
| 1.45 | -0.864 | 0.226 | 0.972 | 2.348 |
| 2.18 | -0.813 | 0.212 | 0.976 | 2.943 |
| 2.91 | -0.705 | 0.194 | 0.983 | 2.936 |
| 3.65 | -0.548 | 0.205 | 1.002 | 3.059 |
| 4.62 | -0.295 | 0.213 | 0.992 | 2.892 |
| 5.60 | -0.107 | 0.228 | 0.978 | 2.562 |
| 6.59 | 0.070 | 0.233 | 0.966 | 1.773 |

Hop 44 takes the ion from the site of atom 37 in cell [−1 0 0] to that of atom 37. At the highest image its neighbours are Zr at 2.48, Se at 2.98, Zr at 3.23, Zr at 3.27, Se at 3.32, Se at 3.50 Å.

| Path (Å) | x | y | z | Energy (eV) |
| --- | --- | --- | --- | --- |
| 0.00 | -0.243 | 0.446 | 0.715 | 0.357 |
| 0.51 | -0.179 | 0.445 | 0.713 | 0.458 |
| 1.03 | -0.062 | 0.440 | 0.708 | 1.022 |
| 1.57 | 0.069 | 0.437 | 0.704 | 1.501 |
| 2.12 | 0.210 | 0.437 | 0.702 | 1.615 |
| 2.66 | 0.349 | 0.437 | 0.703 | 1.536 |
| 3.20 | 0.487 | 0.440 | 0.707 | 1.100 |
| 3.74 | 0.616 | 0.445 | 0.712 | 0.489 |
| 4.29 | 0.691 | 0.446 | 0.715 | 0.353 |

Hop 45 takes the ion from the site of atom 38 in cell [−1 0 0] to that of atom 38. At the highest image its neighbours are Zr at 2.43, Se at 3.06, Se at 3.50, Zr at 3.67, Se at 3.67, Zr at 3.68 Å.

| Path (Å) | x | y | z | Energy (eV) |
| --- | --- | --- | --- | --- |
| 0.00 | -0.650 | 0.640 | 0.748 | 0.362 |
| 0.51 | -0.575 | 0.641 | 0.749 | 0.480 |
| 1.03 | -0.445 | 0.650 | 0.753 | 1.084 |
| 1.56 | -0.308 | 0.658 | 0.755 | 1.581 |
| 2.09 | -0.167 | 0.664 | 0.756 | 1.708 |
| 2.62 | -0.032 | 0.658 | 0.755 | 1.575 |
| 3.14 | 0.095 | 0.650 | 0.753 | 1.074 |
| 3.66 | 0.217 | 0.641 | 0.749 | 0.472 |
| 4.18 | 0.289 | 0.639 | 0.748 | 0.362 |

Hop 46 takes the ion from the site of atom 39 in cell [−1 0 0] to that of atom 39. At the highest image its neighbours are Si at 2.18, Se at 3.16, O at 3.33, Se at 3.38, Si at 3.44, Se at 3.71 Å.

| Path (Å) | x | y | z | Energy (eV) |
| --- | --- | --- | --- | --- |
| 0.00 | -0.861 | 0.182 | 0.715 | 1.771 |
| 0.89 | -0.776 | 0.173 | 0.715 | 2.142 |
| 1.78 | -0.611 | 0.177 | 0.725 | 2.874 |
| 2.69 | -0.405 | 0.187 | 0.737 | 2.957 |
| 3.58 | -0.177 | 0.198 | 0.740 | 3.169 |
| 4.39 | -0.003 | 0.187 | 0.731 | 3.010 |
| 5.19 | 0.063 | 0.181 | 0.720 | 2.477 |
| 6.01 | 0.066 | 0.181 | 0.715 | 2.011 |
| 6.84 | 0.045 | 0.182 | 0.716 | 1.771 |

Hop 47 takes the ion from the site of atom 31 in cell [0 0 0] to that of atom 24. At the highest image its neighbours are Si at 2.28, Zr at 2.73, Zr at 2.73, O at 3.18, Se at 3.23, Se at 3.57 Å. The tries that converged had saddles at 1.103 and 1.103 eV.

| Path (Å) | x | y | z | Energy (eV) |
| --- | --- | --- | --- | --- |
| 0.00 | 0.634 | 0.269 | 0.575 | 1.103 |
| 0.44 | 0.635 | 0.267 | 0.574 | 1.100 |
| 0.86 | 0.635 | 0.266 | 0.573 | 0.917 |
| 1.30 | 0.633 | 0.261 | 0.571 | 0.757 |
| 1.73 | 0.625 | 0.244 | 0.567 | 0.762 |
| 2.16 | 0.613 | 0.221 | 0.561 | 0.761 |
| 2.60 | 0.602 | 0.198 | 0.555 | 0.659 |
| 3.05 | 0.592 | 0.178 | 0.551 | 0.304 |
| 3.50 | 0.585 | 0.169 | 0.548 | 0.247 |

Hop 48 takes the ion from the site of atom 22 in cell [0 0 0] to that of atom 15. At the highest image its neighbours are Si at 2.29, Zr at 2.75, Zr at 2.75, O at 3.17, Se at 3.18, Se at 3.57 Å.

| Path (Å) | x | y | z | Energy (eV) |
| --- | --- | --- | --- | --- |
| 0.00 | 0.940 | 0.880 | 0.164 | 0.289 |
| 0.33 | 0.938 | 0.876 | 0.164 | 0.289 |
| 0.66 | 0.932 | 0.864 | 0.161 | 0.409 |
| 1.02 | 0.924 | 0.847 | 0.155 | 0.740 |
| 1.38 | 0.914 | 0.828 | 0.150 | 0.909 |
| 1.74 | 0.905 | 0.809 | 0.145 | 0.967 |
| 2.13 | 0.897 | 0.794 | 0.141 | 1.004 |
| 2.53 | 0.892 | 0.784 | 0.138 | 1.145 |
| 2.92 | 0.890 | 0.780 | 0.138 | 1.240 |

Hop 49 takes the ion from the site of atom 37 in cell [0 0 0] to that of atom 31. At the highest image its neighbours are Si at 2.23, O at 3.33, Se at 3.43, Se at 3.43, Se at 3.61, Se at 3.73 Å.

| Path (Å) | x | y | z | Energy (eV) |
| --- | --- | --- | --- | --- |
| 0.00 | 0.721 | 0.444 | 0.710 | 0.245 |
| 1.25 | 0.719 | 0.440 | 0.708 | 0.878 |
| 2.49 | 0.717 | 0.436 | 0.707 | 1.260 |
| 3.73 | 0.710 | 0.423 | 0.703 | 1.759 |
| 4.95 | 0.687 | 0.377 | 0.689 | 2.030 |
| 6.20 | 0.675 | 0.352 | 0.659 | 2.313 |
| 7.33 | 0.662 | 0.327 | 0.621 | 1.706 |
| 8.45 | 0.649 | 0.300 | 0.592 | 0.495 |
| 9.56 | 0.643 | 0.285 | 0.585 | 0.353 |

Hop 50 takes the ion from the site of atom 38 in cell [0 0 0] to that of atom 17. At the highest image its neighbours are Si at 2.18, Se at 3.49, Se at 3.49, Se at 3.74, Se at 3.74, Se at 3.74 Å.

| Path (Å) | x | y | z | Energy (eV) |
| --- | --- | --- | --- | --- |
| 0.00 | 0.338 | 0.676 | 0.754 | 0.019 |
| 0.62 | 0.343 | 0.686 | 0.758 | 0.058 |
| 1.24 | 0.349 | 0.699 | 0.763 | 0.209 |
| 1.86 | 0.358 | 0.716 | 0.780 | 0.700 |
| 2.47 | 0.367 | 0.734 | 0.800 | 1.186 |
| 3.09 | 0.377 | 0.753 | 0.819 | 1.386 |
| 3.77 | 0.390 | 0.780 | 0.839 | 1.010 |
| 4.47 | 0.404 | 0.808 | 0.857 | 0.418 |
| 5.17 | 0.410 | 0.820 | 0.862 | 0.363 |

Hop 51 takes the ion from the site of atom 16 in cell [0 0 0] to that of atom 15. At the highest image its neighbours are Si at 2.20, O at 3.28, Se at 3.71, Se at 3.72, Se at 3.73, Se at 3.73 Å.

| Path (Å) | x | y | z | Energy (eV) |
| --- | --- | --- | --- | --- |
| 0.00 | 0.763 | 0.527 | 0.177 | 0.288 |
| 1.18 | 0.768 | 0.535 | 0.180 | 0.914 |
| 2.36 | 0.770 | 0.539 | 0.182 | 1.156 |
| 3.54 | 0.780 | 0.557 | 0.188 | 1.646 |
| 4.72 | 0.797 | 0.616 | 0.186 | 2.118 |
| 5.89 | 0.833 | 0.669 | 0.163 | 3.091 |
| 6.89 | 0.858 | 0.717 | 0.146 | 2.267 |
| 7.87 | 0.873 | 0.746 | 0.139 | 1.495 |
| 8.86 | 0.879 | 0.757 | 0.136 | 1.390 |

Hop 56 takes the ion from the site of atom 39 in cell [1 0 0] to that of atom 31. At the highest image its neighbours are Si at 2.15, Zr at 2.89, Si at 2.95, Se at 3.09, O at 3.23, Se at 3.54 Å.

| Path (Å) | x | y | z | Energy (eV) |
| --- | --- | --- | --- | --- |
| 0.00 | 1.092 | 0.195 | 0.714 | 0.247 |
| 0.81 | 1.065 | 0.216 | 0.701 | 0.563 |
| 1.62 | 1.054 | 0.226 | 0.693 | 1.053 |
| 2.43 | 1.024 | 0.241 | 0.671 | 1.582 |
| 3.24 | 0.993 | 0.249 | 0.643 | 2.211 |
| 4.06 | 0.905 | 0.261 | 0.619 | 2.712 |
| 4.81 | 0.778 | 0.277 | 0.602 | 2.456 |
| 5.59 | 0.692 | 0.282 | 0.588 | 2.109 |
| 6.36 | 0.659 | 0.285 | 0.584 | 1.772 |

Hop 58 takes the ion from the site of atom 33 in cell [0 0 0] to that of atom 32. At the highest image its neighbours are Si at 2.15, Si at 2.90, Zr at 2.96, Se at 3.10, O at 3.22, O at 3.60 Å.

| Path (Å) | x | y | z | Energy (eV) |
| --- | --- | --- | --- | --- |
| 0.00 | 0.652 | 0.337 | 0.835 | 1.774 |
| 0.81 | 0.619 | 0.331 | 0.838 | 2.117 |
| 1.63 | 0.516 | 0.313 | 0.849 | 2.421 |
| 2.46 | 0.369 | 0.303 | 0.869 | 2.635 |
| 3.28 | 0.278 | 0.278 | 0.888 | 2.187 |
| 4.12 | 0.223 | 0.249 | 0.909 | 1.557 |
| 4.95 | 0.173 | 0.232 | 0.930 | 1.119 |
| 5.79 | 0.162 | 0.232 | 0.938 | 0.687 |
| 6.62 | 0.120 | 0.230 | 0.956 | 0.339 |

Hop 59 takes the ion from the site of atom 36 in cell [1 0 0] to that of atom 34. At the highest image its neighbours are Zr at 2.76, Se at 2.79, Si at 2.81, Zr at 2.98, Se at 3.21, Se at 3.59 Å.

| Path (Å) | x | y | z | Energy (eV) |
| --- | --- | --- | --- | --- |
| 0.00 | 1.364 | 0.732 | 0.608 | 1.480 |
| 0.79 | 1.345 | 0.734 | 0.612 | 1.502 |
| 1.59 | 1.314 | 0.739 | 0.626 | 1.992 |
| 2.39 | 1.297 | 0.751 | 0.653 | 3.467 |
| 3.20 | 1.275 | 0.768 | 0.673 | 3.772 |
| 4.76 | 1.047 | 0.829 | 0.703 | 1.889 |
| 6.34 | 0.962 | 0.886 | 0.714 | 0.699 |
| 7.93 | 0.968 | 0.882 | 0.712 | 1.060 |
| 9.49 | 0.949 | 0.897 | 0.715 | 1.039 |

A hop's forward barrier is its saddle less its start, and its backward one the saddle less its end. The last column is the furthest that any other atom ends from where it began, which is large when the hop rearranges its surroundings.

| Hop | Length (Å) | Start (eV) | Saddle (eV) | End (eV) | Forward (eV) | Back (eV) | Steps | Others move (Å) |
| --- | --- | --- | --- | --- | --- | --- | --- | --- |
| 1 | 3.14 | 0.341 | 1.612 | 0.351 | 1.272 | 1.262 | 214 | 2.04 |
| 2 | 3.14 | 0.288 | 1.666 | 0.425 | 1.379 | 1.241 | 101 | 2.10 |
| 3 | 3.21 | 0.298 | 1.334 | 0.246 | 1.036 | 1.087 | 116 | 2.05 |
| 4 | 3.25 | 1.101 | 2.072 | 0.145 | 0.971 | 1.927 | 149 | 0.44 |
| 5 | 3.32 | 0.346 | 2.327 | 1.240 | 1.981 | 1.087 | 192 | 0.44 |
| 6 | 3.34 | 0.985 | 0.985 | 0.144 | 0.000 | 0.841 | 200 | 0.38 |
| 7 | 3.34 | 0.017 | 2.221 | 0.423 | 2.204 | 1.798 | 173 | 1.91 |
| 8 | 3.35 | 0.888 | 1.193 | 1.039 | 0.306 | 0.154 | 222 | 0.87 |
| 9 | 3.37 | 0.018 | 1.057 | 1.054 | 1.039 | 0.003 | 155 | 1.54 |
| 10 | 3.37 | 1.377 | 2.798 | 0.362 | 1.421 | 2.436 | 79 | 0.48 |
| 11 | 3.38 | 0.986 | 1.027 | 1.022 | 0.042 | 0.005 | 168 | 0.71 |
| 12 | 3.40 | 0.887 | 2.224 | 0.354 | 1.337 | 1.870 | 120 | 0.72 |
| 13 | 3.41 | 1.054 | 1.324 | 0.346 | 0.270 | 0.978 | 300 | 0.57 |
| 14 | 3.41 | did not converge |  |  |  |  |  |  |
| 15 | 3.45 | did not converge |  |  |  |  |  |  |
| 16 | 3.47 | 1.023 | 2.274 | 0.301 | 1.251 | 1.973 | 184 | 0.72 |
| 17 | 3.49 | 0.146 | 0.974 | 0.303 | 0.829 | 0.671 | 97 | 0.43 |
| 18 | 3.50 | 0.359 | 1.091 | 0.363 | 0.732 | 0.728 | 80 | 0.37 |
| 19 | 3.52 | 0.426 | 1.188 | 0.343 | 0.762 | 0.845 | 61 | 0.34 |
| 20 | 3.54 | did not converge |  |  |  |  |  |  |
| 21 | 3.54 | 1.054 | 1.433 | 1.054 | 0.380 | 0.380 | 235 | 0.60 |
| 22 | 3.54 | 1.022 | 1.312 | 1.022 | 0.289 | 0.289 | 128 | 0.61 |
| 23 | 3.54 | 0.340 | 1.520 | 0.338 | 1.180 | 1.182 | 181 | 2.02 |
| 24 | 3.54 | 1.482 | 2.496 | 1.480 | 1.014 | 1.016 | 116 | 0.41 |
| 25 | 3.54 | 0.886 | 1.239 | 0.887 | 0.353 | 0.352 | 195 | 0.67 |
| 26 | 3.54 | 1.039 | 1.365 | 1.038 | 0.326 | 0.326 | 196 | 0.65 |
| 27 | 3.54 | 1.734 | 3.065 | 1.735 | 1.330 | 1.330 | 259 | 0.63 |
| 28 | 3.54 | 0.287 | 1.516 | 0.289 | 1.228 | 1.226 | 209 | 2.07 |
| 29 | 3.54 | 1.390 | 2.791 | 1.393 | 1.401 | 1.398 | 135 | 0.43 |
| 30 | 3.54 | 0.013 | 1.192 | 0.019 | 1.179 | 1.174 | 108 | 1.69 |
| 31 | 3.54 | 0.423 | 1.775 | 0.422 | 1.352 | 1.353 | 52 | 0.30 |
| 32 | 3.54 | 0.344 | 1.836 | 0.345 | 1.492 | 1.492 | 59 | 0.28 |
| 33 | 3.54 | 1.709 | 2.913 | 1.709 | 1.204 | 1.204 | 172 | 0.62 |
| 34 | 3.54 | did not converge |  |  |  |  |  |  |
| 35 | 3.54 | 1.672 | 2.746 | 1.671 | 1.074 | 1.074 | 160 | 0.60 |
| 36 | 3.54 | 1.103 | 1.353 | 1.101 | 0.250 | 0.252 | 146 | 0.32 |
| 37 | 3.54 | 1.470 | 2.700 | 1.470 | 1.230 | 1.230 | 342 | 0.41 |
| 38 | 3.54 | 0.985 | 1.123 | 0.985 | 0.138 | 0.138 | 188 | 0.42 |
| 39 | 3.54 | 0.146 | 1.860 | 0.146 | 1.714 | 1.714 | 65 | 0.33 |
| 40 | 3.54 | 0.298 | 1.601 | 0.309 | 1.303 | 1.292 | 51 | 0.33 |
| 41 | 3.54 | 1.586 | 3.742 | 1.589 | 2.156 | 2.153 | 102 | 0.68 |
| 42 | 3.54 | 0.247 | 1.681 | 0.252 | 1.434 | 1.429 | 102 | 1.98 |
| 43 | 3.54 | 1.773 | 3.059 | 1.773 | 1.285 | 1.285 | 219 | 0.63 |
| 44 | 3.54 | 0.357 | 1.615 | 0.353 | 1.258 | 1.261 | 59 | 0.32 |
| 45 | 3.54 | 0.362 | 1.708 | 0.362 | 1.346 | 1.346 | 58 | 0.28 |
| 46 | 3.54 | 1.771 | 3.169 | 1.771 | 1.397 | 1.397 | 210 | 0.64 |
| 47 | 3.57 | 1.103 | 1.103 | 0.247 | 0.000 | 0.855 | 297 | 0.66 |
| 48 | 3.60 | 0.289 | 1.240 | 1.240 | 0.951 | 0.000 | 128 | 0.71 |
| 49 | 3.62 | 0.245 | 2.313 | 0.353 | 2.069 | 1.961 | 143 | 1.94 |
| 50 | 3.62 | 0.019 | 1.386 | 0.363 | 1.367 | 1.023 | 93 | 1.83 |
| 51 | 3.67 | 0.288 | 3.091 | 1.390 | 2.803 | 1.701 | 175 | 2.00 |
| 52 | 3.71 | did not converge |  |  |  |  |  |  |
| 53 | 3.72 | did not converge |  |  |  |  |  |  |
| 54 | 3.73 | did not converge |  |  |  |  |  |  |
| 55 | 3.73 | did not converge |  |  |  |  |  |  |
| 56 | 3.74 | 0.247 | 2.712 | 1.772 | 2.465 | 0.940 | 329 | 1.94 |
| 57 | 3.74 | did not converge |  |  |  |  |  |  |
| 58 | 3.75 | 1.774 | 2.635 | 0.339 | 0.862 | 2.296 | 236 | 1.91 |
| 59 | 3.79 | 1.480 | 3.772 | 1.039 | 2.292 | 2.733 | 231 | 0.57 |
| 60 | 3.85 | did not converge |  |  |  |  |  |  |

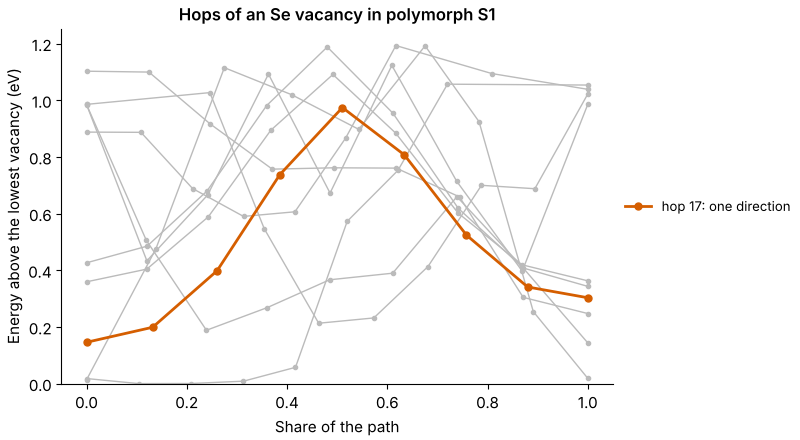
The energy along the ten lowest hops of an Se vacancy in polymorph S1, with a point for each image of the band. The coloured ones are those that first open a way across the crystal.

The ends also give a vacancy's energy on each kind of site. Where the lowest and highest differ, the vacancy can relax in more than one way.

| Atoms | Lowest end (eV) | Highest end (eV) |
| --- | --- | --- |
| 17 | 0.013 | 0.019 |
| 28 | 0.144 | 0.146 |
| 31 | 0.245 | 0.252 |
| 15 | 0.287 | 0.289 |
| 29 | 0.298 | 0.309 |
| 33 | 0.338 | 0.341 |
| 20 | 0.343 | 0.346 |
| 37 | 0.351 | 0.359 |
| 38 | 0.362 | 0.363 |
| 19 | 0.422 | 0.426 |
| 35 | 0.886 | 0.888 |
| 26 | 0.985 | 0.986 |
| 27 | 1.022 | 1.023 |
| 36 | 1.038 | 1.039 |
| 18 | 1.054 | 1.054 |
| 24 | 1.101 | 1.103 |
| 22 | 1.240 | 1.240 |
| 13 | 1.377 | 1.377 |
| 16 | 1.390 | 1.393 |
| 25 | 1.470 | 1.470 |
| 34 | 1.480 | 1.482 |
| 30 | 1.586 | 1.589 |
| 23 | 1.671 | 1.672 |
| 21 | 1.709 | 1.709 |
| 14 | 1.734 | 1.735 |
| 39 | 1.771 | 1.772 |
| 32 | 1.773 | 1.774 |

An easy hop may only rattle a vacancy between two sites. So the hops and their copies under the symmetry were added in order of their saddles, until they joined a site to its own image in another cell. That saddle, measured from the lowest vacancy, is the barrier to crossing the crystal.

| Crosses | Barrier (eV) | Set by hop |
| --- | --- | --- |
| along [1 0 0] | 0.974 | 17 |

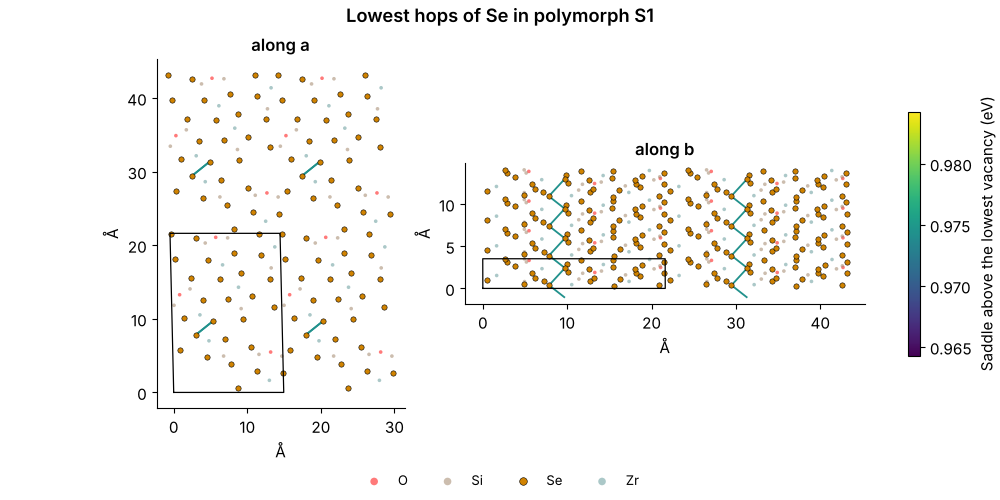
The Se sites of polymorph S1 (outlined) and the hops between them whose saddles lie at most 0.97 eV above the lowest vacancy, drawn as straight lines and coloured by that height. They cross the crystal along [1 0 0]. The black outline is the smallest cell (a, b, c = 3.54, 15.06, 21.63 Å; α, β, γ = 91°, 90°, 97°), whose axes needn't be the conventional cell's. Hops that overlap in projection may lie at different depths.

A vacancy's strain and charge reach its images, so the limiting hop was found again in 5×2×1 cells (450 sites, 17.6 Å wide). The largest of the changes in a hop's forward barrier, its backward barrier and its saddle's height above the band's lowest point is taken as the error, or 0.01 eV if it's less.

| Hop | The band's energies in the larger box (eV) | Forward and back there (eV) | In the first box (eV) |
| --- | --- | --- | --- |
| 17 | 0.000, 0.027, 0.145, 0.386, 0.737, 0.945, 0.646, 0.266, 0.154 | 0.945, 0.791 | 0.829, 0.671 |

An Se vacancy crosses the crystal along [1 0 0] over 0.97 ± 0.12 eV. The error is the change in the limiting hop's own barrier in a larger box,
  though a way in more directions may need an earlier row's hop too, and share its error. It leaves out any change in that hop's height above the lowest vacancy, and the potential's own error. The barrier in another direction isn't known, as the bands that would join the sites that way did not converge. Of the 60 bands, 10 did not converge and are left out, so an easier way may exist.

With no vacancies put in, no diffusion of Se through the framework was resolved in 40 ps at up to 1750 K.
